# Inelastic neutron scattering: Zr2Ti2Mn3Fe2Sn3F44, polymorph F1

The nominal charges in Zr2Ti2Mn3Fe2Sn3F44 are Zr +4, Ti +4, Mn +4, Fe +2, Sn +4 and F -1.

The phonons here are calculated in the learned interatomic potential that was used for the structure search.

A neutron that creates a phonon loses that phonon's energy, so the scattering at each momentum transfer Q maps the spectrum. For one mode of angular frequency ω and eigenvector e, the strength is |Σ b·exp(−Q·U·Q/2)·(Q·e)/√m|²·(n + 1)·ħ/(2ω). Σ runs over the primitive cell's N atoms, b is the natural element's coherent scattering length in pymatgen's table, U the atom's mean square displacement, m its mass and n the mode's occupation. The dynamical matrix is taken at Q with the atoms' positions in its phases, so e already holds the phase factor through which the atoms interfere. S(Q, E) is the sum of the strengths in an energy bin, averaged over the directions of Q, and divided by N and by the bin's width. Modes under 0.1 THz are left out.

Polymorph F1 is an ensemble of orderings. This covers ordering F1-6 (P1, 56 atoms) and ordering F1-1 (P1, 56 atoms), which stand for 79% and 21% of its weight at 300 K, each for itself and for any uncalculated orderings that are assigned to it.

## Ordering F1-6

The phonons are the learned potential's, from a supercell of 3416 atoms. In each of 40 shells of Q, 0.25 1/Å thick, 100 vectors were drawn at random. The table gives S(Q, E) in thousandths of fm² per meV and atom, averaged over ranges of Q in 1/Å. Empty rows are skipped. Below the optical modes the scattering comes from few of the vectors, and is the least sure. Warming fills the low modes, but its thermal factor also weakens every one-phonon line, so the warm spectrum can lie under the cold one at high energies.

| Energy (meV) | 20 K, Q 0 to 2 | 20 K, Q 2 to 4 | 20 K, Q 4 to 6 | 20 K, Q 6 to 8 | 20 K, Q 8 to 10 | 300 K, Q 2 to 10 |
| --- | --- | --- | --- | --- | --- | --- |
| 0.0 to 2.6 | 0.3 | 8.7 | 26.8 | 31.4 | 29.1 | 136.6 |
| 2.6 to 5.2 | 0.8 | 18.9 | 42.9 | 80.2 | 99.7 | 196.5 |
| 5.2 to 7.8 | 1.1 | 33.2 | 83.1 | 138.8 | 181.6 | 240.2 |
| 7.8 to 10.4 | 1.3 | 40.3 | 94.0 | 164.5 | 216.0 | 222.7 |
| 10.4 to 13.1 | 1.6 | 37.1 | 90.2 | 153.5 | 219.6 | 182.6 |
| 13.1 to 15.7 | 1.7 | 33.3 | 79.4 | 137.5 | 187.2 | 140.6 |
| 15.7 to 18.3 | 1.8 | 30.2 | 73.8 | 122.2 | 174.2 | 111.0 |
| 18.3 to 20.9 | 2.0 | 29.8 | 73.3 | 118.7 | 164.9 | 98.8 |
| 20.9 to 23.5 | 2.6 | 27.5 | 64.4 | 113.4 | 152.3 | 82.6 |
| 23.5 to 26.1 | 2.5 | 23.0 | 53.3 | 93.6 | 132.5 | 68.1 |
| 26.1 to 28.7 | 2.8 | 20.8 | 51.2 | 90.6 | 129.7 | 62.5 |
| 28.7 to 31.3 | 3.3 | 19.8 | 47.2 | 86.2 | 122.4 | 54.9 |
| 31.3 to 34.0 | 3.6 | 18.2 | 44.6 | 82.1 | 120.0 | 49.8 |
| 34.0 to 36.6 | 3.0 | 13.5 | 33.9 | 62.8 | 87.5 | 36.2 |
| 36.6 to 39.2 | 1.9 | 8.8 | 22.7 | 42.5 | 63.2 | 26.2 |
| 39.2 to 41.8 | 1.7 | 8.2 | 21.2 | 38.6 | 58.1 | 24.7 |
| 41.8 to 44.4 | 1.4 | 6.3 | 16.9 | 31.2 | 46.4 | 19.7 |
| 44.4 to 47.0 | 0.8 | 4.5 | 12.2 | 21.7 | 32.9 | 14.1 |
| 47.0 to 49.6 | 0.8 | 4.3 | 11.1 | 20.2 | 31.9 | 13.5 |
| 49.6 to 52.2 | 0.8 | 4.8 | 13.3 | 23.3 | 36.0 | 15.1 |
| 52.2 to 54.9 | 0.6 | 2.9 | 8.3 | 14.6 | 21.5 | 9.0 |
| 54.9 to 57.5 | 0.4 | 2.8 | 7.4 | 13.1 | 20.4 | 8.4 |
| 57.5 to 60.1 | 0.5 | 3.2 | 9.4 | 15.5 | 23.1 | 9.8 |
| 60.1 to 62.7 | 0.8 | 4.4 | 12.4 | 21.6 | 32.3 | 13.0 |
| 62.7 to 65.3 | 0.9 | 4.4 | 13.0 | 21.9 | 34.8 | 13.3 |
| 65.3 to 67.9 | 0.6 | 3.0 | 8.9 | 14.9 | 20.9 | 8.5 |
| 67.9 to 70.5 | 0.4 | 1.9 | 5.0 | 9.4 | 13.5 | 5.2 |
| 70.5 to 73.1 | 0.2 | 0.9 | 2.4 | 4.5 | 6.8 | 2.5 |
| 73.1 to 75.8 | 0.4 | 1.9 | 4.8 | 8.7 | 11.9 | 4.7 |
| 75.8 to 78.4 | 0.5 | 2.0 | 5.3 | 9.8 | 15.3 | 5.6 |
| 78.4 to 81.0 | 0.5 | 1.6 | 4.4 | 7.4 | 12.1 | 4.3 |
| 81.0 to 83.6 | 0.7 | 2.1 | 5.8 | 10.9 | 16.3 | 5.6 |
| 83.6 to 86.2 | 0.5 | 1.7 | 4.9 | 8.8 | 13.4 | 4.4 |
| 86.2 to 88.8 | 0.4 | 1.6 | 4.2 | 7.6 | 11.8 | 3.8 |
| 91.4 to 94.0 | 0.2 | 1.1 | 3.0 | 5.4 | 7.9 | 2.6 |
| 94.0 to 96.7 | 0.2 | 0.8 | 2.2 | 3.8 | 6.0 | 1.9 |
| 96.7 to 99.3 | 0.1 | 0.7 | 1.8 | 3.5 | 5.3 | 1.6 |
| 99.3 to 101.9 | 0.0 | 0.1 | 0.2 | 0.3 | 0.4 | 0.1 |

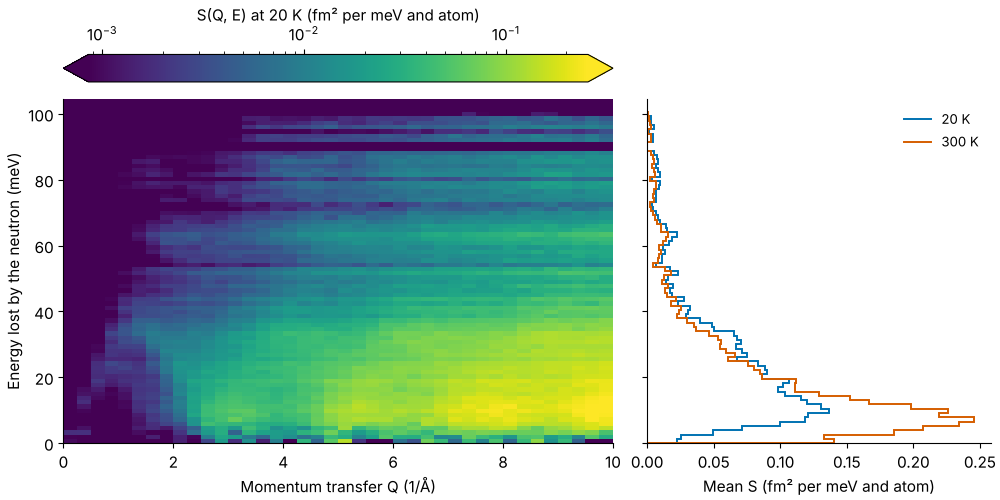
The coherent one-phonon scattering by a powder of ordering F1-6 at 20 K (left, on a logarithmic scale), and its mean over Q from 2 to 10 1/Å at two temperatures (right). The speckle comes from sampling 100 vectors in each shell of Q.

These are the peaks of the mean spectrum at 20 K. A peak is a bin, 1.31 meV wide, that stands over three combined standard errors above the dip between it and any higher one. The search starts after the first bin that lies wholly above 0.1 THz, and at most the ten highest are listed.

| Energy (meV) | THz | S (fm² per meV and atom) | Standard error of S over ten batches of directions |
| --- | --- | --- | --- |
| 9.8 | 2.37 | 0.1362 | ±0.0021 |
| 18.9 | 4.58 | 0.1067 | ±0.0013 |
| 26.8 | 6.47 | 0.0748 | ±0.0008 |
| 41.1 | 9.95 | 0.0322 | ±0.0004 |
| 43.8 | 10.58 | 0.0275 | ±0.0004 |
| 47.7 | 11.53 | 0.0194 | ±0.0004 |
| 51.6 | 12.48 | 0.0228 | ±0.0005 |
| 58.1 | 14.05 | 0.0137 | ±0.0003 |
| 63.3 | 15.32 | 0.0221 | ±0.0003 |
| 81.6 | 19.74 | 0.0095 | ±0.0002 |

## Ordering F1-1

The phonons are the learned potential's, from a supercell of 3416 atoms. In each of 40 shells of Q, 0.25 1/Å thick, 100 vectors were drawn at random. The table gives S(Q, E) in thousandths of fm² per meV and atom, averaged over ranges of Q in 1/Å. Empty rows are skipped. Below the optical modes the scattering comes from few of the vectors, and is the least sure. Warming fills the low modes, but its thermal factor also weakens every one-phonon line, so the warm spectrum can lie under the cold one at high energies.

| Energy (meV) | 20 K, Q 0 to 2 | 20 K, Q 2 to 4 | 20 K, Q 4 to 6 | 20 K, Q 6 to 8 | 20 K, Q 8 to 10 | 300 K, Q 2 to 10 |
| --- | --- | --- | --- | --- | --- | --- |
| 0.0 to 2.6 | 0.3 | 10.2 | 29.3 | 36.1 | 27.9 | 150.5 |
| 2.6 to 5.3 | 0.9 | 19.8 | 45.0 | 80.6 | 107.2 | 210.2 |
| 5.3 to 7.9 | 1.0 | 33.2 | 81.9 | 138.4 | 181.1 | 241.1 |
| 7.9 to 10.5 | 1.4 | 41.4 | 97.3 | 169.3 | 225.2 | 233.1 |
| 10.5 to 13.2 | 1.7 | 37.9 | 93.8 | 160.8 | 225.6 | 190.5 |
| 13.2 to 15.8 | 1.6 | 33.1 | 77.7 | 135.4 | 185.9 | 139.2 |
| 15.8 to 18.4 | 1.8 | 31.3 | 76.4 | 125.4 | 179.0 | 115.2 |
| 18.4 to 21.1 | 1.9 | 28.5 | 70.7 | 117.5 | 159.1 | 95.7 |
| 21.1 to 23.7 | 2.6 | 27.1 | 64.5 | 111.0 | 153.0 | 82.8 |
| 23.7 to 26.3 | 2.5 | 22.0 | 51.5 | 90.9 | 127.8 | 65.6 |
| 26.3 to 29.0 | 2.8 | 21.3 | 52.0 | 91.0 | 130.1 | 62.6 |
| 29.0 to 31.6 | 3.5 | 20.4 | 48.8 | 90.5 | 129.6 | 57.8 |
| 31.6 to 34.2 | 3.7 | 17.3 | 43.0 | 79.2 | 114.9 | 47.9 |
| 34.2 to 36.9 | 3.0 | 13.2 | 32.8 | 61.0 | 85.3 | 35.4 |
| 36.9 to 39.5 | 1.7 | 8.1 | 21.3 | 38.9 | 59.2 | 24.6 |
| 39.5 to 42.1 | 1.7 | 7.7 | 19.8 | 36.0 | 54.6 | 23.1 |
| 42.1 to 44.7 | 1.4 | 6.8 | 17.8 | 33.9 | 49.2 | 21.1 |
| 44.7 to 47.4 | 0.7 | 3.5 | 9.7 | 17.4 | 28.1 | 11.5 |
| 47.4 to 50.0 | 0.8 | 4.0 | 10.5 | 19.0 | 29.6 | 12.5 |
| 50.0 to 52.6 | 0.7 | 4.3 | 11.7 | 20.4 | 30.0 | 13.1 |
| 52.6 to 55.3 | 0.5 | 4.0 | 10.8 | 19.2 | 28.3 | 12.0 |
| 55.3 to 57.9 | 0.5 | 3.2 | 9.0 | 15.8 | 24.0 | 10.0 |
| 57.9 to 60.5 | 0.6 | 3.5 | 10.2 | 16.4 | 26.2 | 10.7 |
| 60.5 to 63.2 | 0.9 | 4.8 | 13.4 | 22.9 | 35.4 | 14.1 |
| 63.2 to 65.8 | 0.6 | 3.3 | 9.9 | 17.4 | 25.3 | 9.8 |
| 65.8 to 68.4 | 0.6 | 2.9 | 8.3 | 13.9 | 20.0 | 8.1 |
| 68.4 to 71.1 | 0.3 | 1.2 | 3.3 | 6.0 | 8.9 | 3.4 |
| 71.1 to 73.7 | 0.2 | 0.9 | 2.4 | 4.3 | 6.9 | 2.4 |
| 73.7 to 76.3 | 0.4 | 1.8 | 4.7 | 8.5 | 11.2 | 4.6 |
| 76.3 to 79.0 | 0.7 | 2.6 | 7.1 | 12.6 | 20.7 | 7.5 |
| 79.0 to 81.6 | 0.4 | 1.5 | 4.0 | 7.4 | 10.9 | 4.0 |
| 81.6 to 84.2 | 0.6 | 2.0 | 5.9 | 10.7 | 16.2 | 5.6 |
| 84.2 to 86.9 | 0.5 | 1.8 | 4.9 | 9.1 | 14.0 | 4.7 |
| 86.9 to 89.5 | 0.2 | 1.1 | 2.9 | 4.9 | 7.9 | 2.5 |
| 92.1 to 94.8 | 0.2 | 1.1 | 3.0 | 5.3 | 7.8 | 2.6 |
| 94.8 to 97.4 | 0.1 | 0.8 | 2.1 | 3.6 | 5.8 | 1.8 |
| 97.4 to 100.0 | 0.1 | 0.7 | 1.9 | 3.6 | 5.4 | 1.7 |
| 100.0 to 102.7 | 0.0 | 0.1 | 0.2 | 0.3 | 0.4 | 0.1 |

These are the peaks of the mean spectrum at 20 K. A peak is a bin, 1.32 meV wide, that stands over three combined standard errors above the dip between it and any higher one. The search starts after the first bin that lies wholly above 0.1 THz, and at most the ten highest are listed.

| Energy (meV) | THz | S (fm² per meV and atom) | Standard error of S over ten batches of directions |
| --- | --- | --- | --- |
| 9.9 | 2.39 | 0.1363 | ±0.0021 |
| 28.3 | 6.84 | 0.0751 | ±0.0008 |
| 30.9 | 7.48 | 0.0751 | ±0.0008 |
| 33.6 | 8.11 | 0.0666 | ±0.0007 |
| 41.5 | 10.02 | 0.0310 | ±0.0005 |
| 49.4 | 11.93 | 0.0166 | ±0.0004 |
| 52.0 | 12.57 | 0.0204 | ±0.0002 |
| 59.9 | 14.48 | 0.0177 | ±0.0003 |
| 62.5 | 15.12 | 0.0226 | ±0.0004 |
| 65.1 | 15.75 | 0.0148 | ±0.0004 |

## Limits

As a test, six supercells were drawn from the harmonic phonons' own distribution of displacements, with zero-point motion. This is the rms force that the harmonic constants miss in them, as a share of the whole, at the first of 100, 300 and 600 K where it passes 40%. The test's supercell is smaller than the phonons', and has harmonic constants of its own. A large share need not shift an element's mean frequency much.

| T (K) | All atoms of ordering F1-6 | F | Ti | Mn | Fe | Zr | Sn |
| --- | --- | --- | --- | --- | --- | --- | --- |
| 600 | 49% | 53% | 49% | 42% | 37% | 36% | 41% |

| T (K) | All atoms of ordering F1-1 | F | Ti | Mn | Fe | Zr | Sn |
| --- | --- | --- | --- | --- | --- | --- | --- |
| 600 | 45% | 47% | 46% | 44% | 38% | 32% | 44% |

The bars cover the sampling alone. Incoherent scattering, absorption, scattering by several phonons and the modes' widths are left out, as is which Q and E an instrument can reach. With the force constants interpolated between the supercell's own wave vectors, ordering F1-6 has imaginary modes down to 1.16i THz, which are left out of any sum that meets them. At q = (0, 1/2, 0) in the conventional cell's reciprocal axes, interpolation gives 1.16i THz, and a supercell that holds that wave vector gives 1.16i THz. So the structure may distort when cold, and values that hang on the lowest modes are unsure. With the force constants interpolated between the supercell's own wave vectors, ordering F1-1 has imaginary modes down to 1.12i THz, which are left out of any sum that meets them. At q = (0, 1/2, 0) in the conventional cell's reciprocal axes, interpolation gives 1.12i THz, and a supercell that holds that wave vector gives 1.12i THz. So the structure may distort when cold, and values that hang on the lowest modes are unsure. In ordering F1-6 49% of the rms force at 600 K isn't harmonic, so its values at that temperature and above are rough. In ordering F1-1 45% of the rms force at 600 K isn't harmonic, so its values at that temperature and above are rough. No separate long-range electric term is added to the phonons, so the splitting of longitudinal from transverse optical modes is missing at Γ and rough near it. The potential has no spins, and magnetic scattering is left out.
